# Inelastic neutron scattering: GdHoScSnBr11, polymorph F1

The nominal charges in GdHoScSnBr11 are Gd +3, Ho +3, Sc +3, Sn +2 and Br -1.

The phonons here are calculated in the learned interatomic potential that was used for the structure search.

A neutron that creates a phonon loses that phonon's energy, so the scattering at each momentum transfer Q maps the spectrum. For one mode of angular frequency ω and eigenvector e, the strength is |Σ b·exp(−Q·U·Q/2)·(Q·e)/√m|²·(n + 1)·ħ/(2ω). Σ runs over the primitive cell's N atoms, b is the natural element's coherent scattering length in pymatgen's table, U the atom's mean square displacement, m its mass and n the mode's occupation. The dynamical matrix is taken at Q with the atoms' positions in its phases, so e already holds the phase factor through which the atoms interfere. S(Q, E) is the sum of the strengths in an energy bin, averaged over the directions of Q, and divided by N and by the bin's width. Modes under 0.1 THz are left out.

Polymorph F1 is an ensemble of orderings. This covers ordering F1-156 (P1, 60 atoms) and ordering F1-1 (P-1, 60 atoms), which stand for 53% and 44% of its weight at 300 K, each for itself and for any uncalculated orderings that are assigned to it.

## Ordering F1-156

The phonons are the learned potential's, from a supercell of 1320 atoms. In each of 40 shells of Q, 0.25 1/Å thick, 100 vectors were drawn at random. The table gives S(Q, E) in thousandths of fm² per meV and atom, averaged over ranges of Q in 1/Å. Empty rows are skipped. Below the optical modes the scattering comes from few of the vectors, and is the least sure. Warming fills the low modes, but its thermal factor also weakens every one-phonon line, so the warm spectrum can lie under the cold one at high energies.

| Energy (meV) | 20 K, Q 0 to 2 | 20 K, Q 2 to 4 | 20 K, Q 4 to 6 | 20 K, Q 6 to 8 | 20 K, Q 8 to 10 | 300 K, Q 2 to 10 |
| --- | --- | --- | --- | --- | --- | --- |
| 0.0 to 0.9 | 0.8 | 8.5 | 47.2 | 42.6 | 75.2 | 221.0 |
| 0.9 to 1.8 | 2.5 | 60.0 | 108.1 | 182.7 | 313.8 | 759.5 |
| 1.8 to 2.8 | 3.1 | 62.4 | 129.2 | 230.1 | 279.7 | 651.3 |
| 2.8 to 3.7 | 8.5 | 88.2 | 251.4 | 418.6 | 613.7 | 947.0 |
| 3.7 to 4.6 | 9.6 | 120.6 | 335.0 | 541.5 | 838.6 | 1087.5 |
| 4.6 to 5.5 | 11.3 | 128.5 | 332.5 | 582.5 | 851.2 | 923.3 |
| 5.5 to 6.5 | 7.3 | 85.3 | 228.1 | 386.6 | 574.2 | 573.7 |
| 6.5 to 7.4 | 7.3 | 86.4 | 218.9 | 399.0 | 588.3 | 540.6 |
| 7.4 to 8.3 | 9.8 | 86.4 | 223.1 | 405.4 | 605.2 | 470.5 |
| 8.3 to 9.2 | 8.5 | 84.0 | 209.8 | 380.4 | 573.4 | 413.7 |
| 9.2 to 10.2 | 6.7 | 63.1 | 161.5 | 287.9 | 422.1 | 293.1 |
| 10.2 to 11.1 | 5.0 | 47.5 | 127.1 | 226.7 | 332.3 | 221.7 |
| 11.1 to 12.0 | 3.7 | 30.5 | 83.4 | 142.3 | 216.7 | 138.6 |
| 12.0 to 12.9 | 5.4 | 40.3 | 106.0 | 193.8 | 295.6 | 175.5 |
| 12.9 to 13.9 | 4.9 | 34.5 | 92.3 | 169.8 | 254.0 | 147.5 |
| 13.9 to 14.8 | 4.6 | 34.7 | 92.2 | 167.8 | 251.9 | 141.7 |
| 14.8 to 15.7 | 4.6 | 33.7 | 92.2 | 174.2 | 251.9 | 134.9 |
| 15.7 to 16.6 | 5.2 | 34.0 | 89.2 | 163.3 | 248.8 | 123.3 |
| 16.6 to 17.6 | 4.9 | 33.0 | 84.3 | 146.6 | 213.6 | 107.3 |
| 17.6 to 18.5 | 4.2 | 23.7 | 58.8 | 109.6 | 173.4 | 77.7 |
| 18.5 to 19.4 | 6.0 | 31.7 | 81.1 | 150.7 | 231.9 | 103.2 |
| 19.4 to 20.3 | 2.9 | 14.9 | 39.4 | 73.6 | 114.7 | 48.3 |
| 20.3 to 21.2 | 3.8 | 17.8 | 42.2 | 79.0 | 121.5 | 51.5 |
| 21.2 to 22.2 | 3.0 | 14.9 | 38.8 | 73.1 | 103.9 | 45.0 |
| 22.2 to 23.1 | 2.6 | 12.1 | 32.9 | 60.2 | 89.4 | 36.2 |
| 23.1 to 24.0 | 1.6 | 7.6 | 21.4 | 40.5 | 58.8 | 22.3 |
| 24.0 to 24.9 | 1.8 | 8.4 | 19.6 | 42.4 | 58.9 | 23.1 |
| 24.9 to 25.9 | 1.3 | 7.2 | 17.0 | 29.4 | 47.2 | 18.7 |
| 25.9 to 26.8 | 0.3 | 1.4 | 2.9 | 8.2 | 15.2 | 5.4 |
| 26.8 to 27.7 | 0.9 | 4.9 | 10.7 | 23.6 | 32.6 | 14.4 |
| 27.7 to 28.6 | 0.6 | 2.8 | 7.7 | 10.5 | 22.5 | 8.4 |
| 28.6 to 29.6 | 0.2 | 1.2 | 2.2 | 3.9 | 4.7 | 2.3 |
| 29.6 to 30.5 | 3.3 | 18.7 | 44.8 | 83.7 | 133.2 | 51.3 |
| 30.5 to 31.4 | 3.4 | 18.3 | 44.4 | 84.9 | 132.8 | 52.0 |
| 31.4 to 32.3 | 2.5 | 14.1 | 36.9 | 74.4 | 105.2 | 41.7 |
| 32.3 to 33.3 | 3.1 | 16.1 | 37.5 | 73.8 | 110.9 | 42.4 |
| 33.3 to 34.2 | 1.6 | 8.3 | 23.1 | 38.2 | 63.6 | 24.1 |
| 34.2 to 35.1 | 1.7 | 9.1 | 27.2 | 48.6 | 73.0 | 27.0 |
| 35.1 to 36.0 | 1.7 | 7.7 | 25.3 | 43.6 | 67.2 | 24.3 |

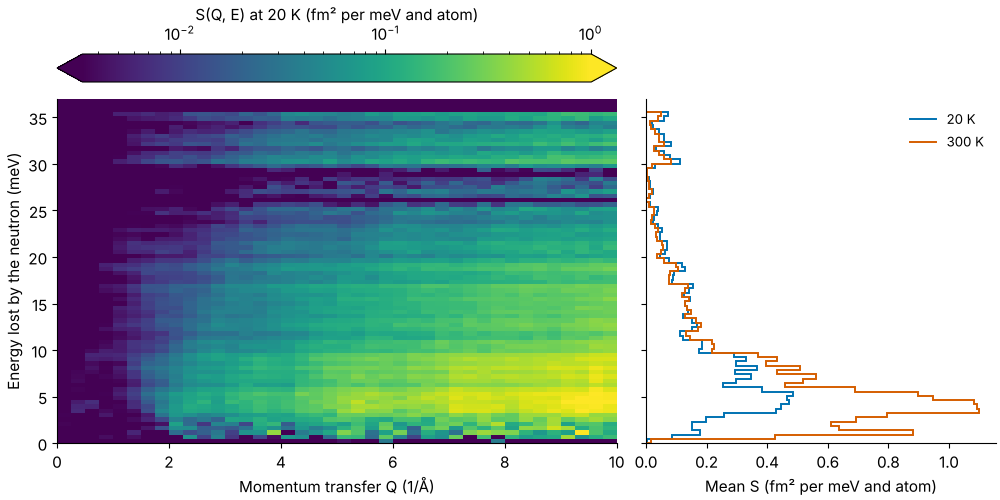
The coherent one-phonon scattering by a powder of ordering F1-156 at 20 K (left, on a logarithmic scale), and its mean over Q from 2 to 10 1/Å at two temperatures (right). The speckle comes from sampling 100 vectors in each shell of Q.

These are the peaks of the mean spectrum at 20 K. A peak is a bin, 0.46 meV wide, that stands over three combined standard errors above the dip between it and any higher one. The search starts after the first bin that lies wholly above 0.1 THz, and at most the ten highest are listed.

| Energy (meV) | THz | S (fm² per meV and atom) | Standard error of S over ten batches of directions |
| --- | --- | --- | --- |
| 5.3 | 1.28 | 0.4836 | ±0.0081 |
| 7.2 | 1.73 | 0.3479 | ±0.0060 |
| 8.1 | 1.95 | 0.3662 | ±0.0054 |
| 9.0 | 2.18 | 0.3283 | ±0.0055 |
| 12.7 | 3.07 | 0.1666 | ±0.0015 |
| 15.5 | 3.74 | 0.1461 | ±0.0024 |
| 16.9 | 4.08 | 0.1538 | ±0.0022 |
| 18.7 | 4.52 | 0.1284 | ±0.0018 |
| 30.3 | 7.32 | 0.1109 | ±0.0026 |
| 32.1 | 7.76 | 0.0812 | ±0.0022 |

## Ordering F1-1

The phonons are the learned potential's, from a supercell of 1320 atoms. In each of 40 shells of Q, 0.25 1/Å thick, 100 vectors were drawn at random. The table gives S(Q, E) in thousandths of fm² per meV and atom, averaged over ranges of Q in 1/Å. Empty rows are skipped. Below the optical modes the scattering comes from few of the vectors, and is the least sure. Warming fills the low modes, but its thermal factor also weakens every one-phonon line, so the warm spectrum can lie under the cold one at high energies.

| Energy (meV) | 20 K, Q 0 to 2 | 20 K, Q 2 to 4 | 20 K, Q 4 to 6 | 20 K, Q 6 to 8 | 20 K, Q 8 to 10 | 300 K, Q 2 to 10 |
| --- | --- | --- | --- | --- | --- | --- |
| 0.0 to 0.9 | 0.8 | 30.1 | 42.9 | 30.2 | 173.2 | 336.8 |
| 0.9 to 1.9 | 2.5 | 42.5 | 105.3 | 174.2 | 221.1 | 626.5 |
| 1.9 to 2.8 | 3.1 | 62.1 | 136.5 | 220.0 | 291.5 | 653.2 |
| 2.8 to 3.7 | 9.3 | 95.3 | 268.2 | 452.9 | 691.5 | 1015.1 |
| 3.7 to 4.7 | 10.3 | 125.6 | 350.1 | 568.5 | 864.0 | 1117.4 |
| 4.7 to 5.6 | 9.2 | 113.3 | 297.2 | 502.3 | 749.3 | 826.5 |
| 5.6 to 6.5 | 7.3 | 80.7 | 213.5 | 378.1 | 552.9 | 535.9 |
| 6.5 to 7.5 | 7.7 | 88.4 | 230.5 | 412.0 | 603.8 | 553.6 |
| 7.5 to 8.4 | 10.0 | 89.3 | 225.0 | 415.1 | 619.8 | 484.4 |
| 8.4 to 9.3 | 8.4 | 84.8 | 210.2 | 378.9 | 566.5 | 409.8 |
| 9.3 to 10.3 | 6.1 | 58.5 | 152.4 | 274.5 | 415.6 | 279.1 |
| 10.3 to 11.2 | 5.1 | 45.4 | 121.9 | 210.9 | 317.4 | 206.3 |
| 11.2 to 12.1 | 3.9 | 31.3 | 86.1 | 152.1 | 220.5 | 144.4 |
| 12.1 to 13.1 | 5.7 | 41.5 | 113.2 | 204.0 | 306.2 | 184.0 |
| 13.1 to 14.0 | 4.5 | 33.4 | 84.2 | 159.0 | 239.4 | 138.6 |
| 14.0 to 14.9 | 4.4 | 35.4 | 94.1 | 170.3 | 247.7 | 142.3 |
| 14.9 to 15.9 | 4.6 | 33.9 | 88.5 | 171.4 | 247.3 | 131.9 |
| 15.9 to 16.8 | 6.1 | 37.4 | 102.3 | 177.1 | 268.1 | 132.6 |
| 16.8 to 17.7 | 4.2 | 28.9 | 73.3 | 131.7 | 192.4 | 95.3 |
| 17.7 to 18.7 | 4.8 | 25.9 | 62.1 | 119.0 | 189.1 | 84.2 |
| 18.7 to 19.6 | 5.2 | 27.4 | 70.1 | 136.2 | 199.1 | 90.8 |
| 19.6 to 20.5 | 2.5 | 13.9 | 35.8 | 62.2 | 103.5 | 42.5 |
| 20.5 to 21.5 | 4.3 | 19.3 | 47.7 | 88.6 | 139.1 | 57.5 |
| 21.5 to 22.4 | 3.4 | 16.4 | 43.1 | 79.3 | 119.5 | 50.0 |
| 22.4 to 23.3 | 2.3 | 10.6 | 28.8 | 55.1 | 78.2 | 31.8 |
| 23.3 to 24.3 | 1.2 | 5.5 | 15.2 | 28.1 | 42.5 | 15.6 |
| 24.3 to 25.2 | 0.4 | 2.7 | 5.8 | 10.7 | 15.4 | 6.2 |
| 27.1 to 28.0 | 3.8 | 20.3 | 46.4 | 89.8 | 135.3 | 52.1 |
| 28.0 to 28.9 | 0.5 | 2.3 | 6.8 | 14.1 | 16.6 | 7.8 |
| 28.9 to 29.8 | 2.9 | 14.9 | 38.3 | 71.3 | 110.3 | 45.9 |
| 29.8 to 30.8 | 2.9 | 15.0 | 38.6 | 73.6 | 113.4 | 46.0 |
| 30.8 to 31.7 | 1.5 | 9.2 | 18.5 | 40.0 | 62.2 | 24.4 |
| 31.7 to 32.6 | 2.1 | 12.5 | 28.8 | 57.0 | 85.9 | 34.0 |
| 32.6 to 33.6 | 0.7 | 5.0 | 13.7 | 21.9 | 34.7 | 13.1 |
| 33.6 to 34.5 | 1.6 | 8.2 | 22.5 | 41.8 | 67.9 | 23.0 |
| 34.5 to 35.4 | 4.2 | 20.8 | 59.0 | 108.0 | 165.7 | 60.9 |
| 35.4 to 36.4 | 0.8 | 3.1 | 11.2 | 18.1 | 28.2 | 10.9 |

These are the peaks of the mean spectrum at 20 K. A peak is a bin, 0.47 meV wide, that stands over three combined standard errors above the dip between it and any higher one. The search starts after the first bin that lies wholly above 0.1 THz, and at most the ten highest are listed.

| Energy (meV) | THz | S (fm² per meV and atom) | Standard error of S over ten batches of directions |
| --- | --- | --- | --- |
| 4.4 | 1.07 | 0.5357 | ±0.0142 |
| 7.7 | 1.86 | 0.3531 | ±0.0061 |
| 9.1 | 2.20 | 0.3415 | ±0.0053 |
| 12.4 | 2.99 | 0.1672 | ±0.0026 |
| 16.6 | 4.00 | 0.1532 | ±0.0024 |
| 18.9 | 4.57 | 0.1277 | ±0.0023 |
| 21.7 | 5.24 | 0.0760 | ±0.0018 |
| 27.3 | 6.60 | 0.0770 | ±0.0023 |
| 29.1 | 7.05 | 0.0744 | ±0.0029 |
| 34.7 | 8.40 | 0.0889 | ±0.0039 |

## Limits

As a test, six supercells were drawn from the harmonic phonons' own distribution of displacements, with zero-point motion. This is the rms force that the harmonic constants miss in them, as a share of the whole, at the first of 100, 300 and 600 K where it passes 40%. The test's supercell is smaller than the phonons', and has harmonic constants of its own. A large share need not shift an element's mean frequency much.

| T (K) | All atoms of ordering F1-156 | Br | Gd | Ho | Sc | Sn |
| --- | --- | --- | --- | --- | --- | --- |
| 600 | 38% | 37% | 39% | 37% | 36% | 47% |

| T (K) | All atoms of ordering F1-1 | Sc | Br | Sn | Gd | Ho |
| --- | --- | --- | --- | --- | --- | --- |
| 600 | 37% | 35% | 37% | 45% | 35% | 33% |

The bars cover the sampling alone. Incoherent scattering, absorption, scattering by several phonons and the modes' widths are left out, as is which Q and E an instrument can reach. For Sn in ordering F1-156 47% of the rms force isn't harmonic at 600 K, so that element's motion is rough from there. For Sn in ordering F1-1 45% of the rms force isn't harmonic at 600 K, so that element's motion is rough from there. No separate long-range electric term is added to the phonons, so the splitting of longitudinal from transverse optical modes is missing at Γ and rough near it. Neutrons are strongly absorbed by natural Gd, and that absorption is left out. The potential has no spins, and magnetic scattering is left out. The scattering length of Gd is complex and depends on energy, and one real number is used for it.
